# The electronic structure of Lu6GeAu, state by state (part 2 of 2)

Lu6GeAu is treated as an alloy, with no charges. A search with a learned interatomic potential found its low states, of which a few were chosen to stand for the rest. The states were relaxed in DFT (VASP 6.6.1, r²SCAN+rVV10, PAW, a cutoff of 600 eV, no spin-orbit coupling and no U), keeping their symmetry. They were picked by the potential's energies, as the lowest states of the close polymorphs and of some unlike ones, with samples of the orderings, so some low states are left out. The relaxations used a coarser k-mesh than the final energies and bands. A structure is given by its space group, its conventional cell in Å and degrees, and one atom of each site, with its Wyckoff position and fractional coordinates. Wave vectors and meshes refer to the primitive cell that was calculated, which isn't always the one printed. An atom's neighbours are those within 1.2 times the distance of its nearest, with each distance scaled by the two atoms' covalent radii, and any within the sum of those radii.

F2-20, an ordering of polymorph F2, has 48 atoms in the cell that was calculated.
The relaxation didn't finish. Its last structure:
P1; a 10.906, b 10.922, c 11.541, α 79.9, β 79.9, γ 65.7
Lu 0.432 0.319 0.208
Lu 0.060 0.193 0.957
Lu 0.834 0.108 0.173
Lu 0.357 0.085 0.427
Lu 0.163 0.895 0.489
Lu 0.640 0.915 0.240
Lu 0.428 0.320 0.876
Lu 0.060 0.189 0.627
Lu 0.341 0.609 0.343
Lu 0.359 0.084 0.093
Lu 0.168 0.892 0.159
Lu 0.143 0.410 0.409
Lu 0.433 0.318 0.541
Lu 0.059 0.191 0.290
Lu 0.329 0.613 0.012
Lu 0.861 0.582 0.263
Lu 0.669 0.390 0.322
Lu 0.139 0.421 0.078
Lu 0.936 0.812 0.707
Lu 0.570 0.680 0.462
Lu 0.329 0.609 0.673
Lu 0.861 0.581 0.927
Lu 0.666 0.388 0.991
Lu 0.136 0.422 0.734
Lu 0.926 0.824 0.373
Lu 0.565 0.686 0.123
Lu 0.837 0.105 0.842
Lu 0.860 0.581 0.589
Lu 0.667 0.389 0.658
Lu 0.641 0.912 0.905
Lu 0.936 0.813 0.044
Lu 0.567 0.679 0.790
Lu 0.832 0.112 0.512
Lu 0.356 0.087 0.757
Lu 0.165 0.891 0.823
Lu 0.643 0.916 0.575
Ge 0.122 0.626 0.875
Ge 0.382 0.870 0.294
Ge 0.875 0.371 0.459
Ge 0.875 0.376 0.792
Ge 0.378 0.871 0.956
Ge 0.876 0.376 0.124
Au 0.626 0.122 0.040
Au 0.128 0.624 0.219
Au 0.375 0.873 0.624
Au 0.627 0.123 0.374
Au 0.124 0.626 0.530
Au 0.624 0.124 0.711
Lu has 13 or 14 neighbours at 2.87–4.08 Å (uncounted ones from 3.61); Ge has 8 neighbours at 2.87–3.10 Å; Au has 8 neighbours at 2.88–3.08 Å.
Volume 25.53 Å³/atom. Energy +15.9 meV/atom above DFT's lowest, where the learned potential had +9.3 above its own lowest of these.
On the final k-mesh, 3×3×2, the largest force is 0.067 eV/Å.
It is a metal, with 0.946 states per eV and atom at the Fermi level, whose weight in the atoms' spheres is 72% Lu d, 11% Lu p, 6% Au p and 3% Au d.
The relaxation and the bands in r²SCAN+rVV10 took 11460 s on 16 CPU cores (Intel(R) Xeon(R) Processor @ 2.80GHz), not counting earlier runs of it.

F2-36, an ordering of polymorph F2, has 48 atoms in the cell that was calculated.
Relaxed:
P1; a 10.945, b 10.946, c 11.351, α 80.0, β 80.3, γ 66.7
Lu 0.448 0.307 0.202
Lu 0.059 0.199 0.960
Lu 0.825 0.117 0.162
Lu 0.367 0.078 0.416
Lu 0.168 0.890 0.477
Lu 0.636 0.923 0.224
Lu 0.408 0.338 0.880
Lu 0.084 0.165 0.620
Lu 0.353 0.599 0.343
Lu 0.347 0.094 0.095
Lu 0.156 0.899 0.160
Lu 0.156 0.404 0.405
Lu 0.442 0.303 0.544
Lu 0.049 0.192 0.298
Lu 0.328 0.608 0.024
Lu 0.860 0.585 0.275
Lu 0.674 0.383 0.335
Lu 0.131 0.426 0.090
Lu 0.949 0.806 0.706
Lu 0.567 0.689 0.459
Lu 0.325 0.614 0.667
Lu 0.868 0.574 0.914
Lu 0.671 0.390 0.977
Lu 0.137 0.421 0.723
Lu 0.909 0.842 0.373
Lu 0.589 0.663 0.122
Lu 0.850 0.101 0.839
Lu 0.853 0.598 0.589
Lu 0.654 0.396 0.659
Lu 0.652 0.901 0.904
Lu 0.938 0.805 0.043
Lu 0.559 0.685 0.793
Lu 0.827 0.108 0.525
Lu 0.357 0.085 0.771
Lu 0.170 0.885 0.836
Lu 0.633 0.924 0.585
Ge 0.131 0.614 0.876
Ge 0.393 0.860 0.280
Ge 0.632 0.118 0.374
Ge 0.886 0.363 0.776
Ge 0.613 0.139 0.727
Ge 0.866 0.385 0.127
Au 0.619 0.131 0.018
Au 0.879 0.369 0.478
Au 0.116 0.639 0.231
Au 0.366 0.882 0.628
Au 0.117 0.637 0.516
Au 0.381 0.868 0.970
Lu has 12 to 14 neighbours at 2.88–4.05 Å (uncounted ones from 3.33); Ge has 8 or 9 neighbours at 2.88–3.35 Å (uncounted ones from 3.29, among them Au); Au has 8 or 9 neighbours at 2.88–3.40 Å (uncounted ones from 3.22, among them Ge/Au).
Volume 25.48 Å³/atom. Energy +17.8 meV/atom above DFT's lowest, where the learned potential had +10.3 above its own lowest of these.
On the final k-mesh, 4×4×3, the largest force is 0.042 eV/Å.
It is a metal, with 0.957 states per eV and atom at the Fermi level, whose weight in the atoms' spheres is 72% Lu d, 11% Lu p, 5% Au p, 3% Au d and 3% Ge p.
The relaxation and the bands in r²SCAN+rVV10 took 27250 s on 60 CPU cores (AMD EPYC), not counting earlier runs of it.

F2-6, an ordering of polymorph F2, has 48 atoms in the cell that was calculated.
Its relaxation, from the learned potential's structure, with the volume in Å³/atom, the pressure in GPa, the largest force in eV/Å and the energy in meV/atom above the last step's:
25.424 -0.08 0.147 -3.57
24.919 +0.96 0.145 -0.93
25.555 -0.65 0.066 -4.86
25.464 -0.18 0.033 -5.01
25.532 -0.33 0.028 -4.97
25.567 -0.27 0.015 -4.95
25.464 -0.17 0.034 -5.01
24.958 +1.07 0.040 -2.75
25.505 -0.17 0.010 -5.02
25.535 +2.06 0.113 -5.02
26.222 -4.59 0.176 +0.38
25.728 -0.65 0.094 -4.07
25.721 -0.71 0.027 -4.50
25.535 +0.12 0.019 -5.00
26.049 -1.53 0.016 -2.43
25.542 0.00 0.024 -4.99
25.535 -0.29 0.007 -5.01
25.028 -0.04 0.135 -3.38
26.255 -2.13 0.074 0.00
The relaxation didn't finish. Its last structure:
C2; a 18.157, b 11.957, c 11.563, α 90.0, β 102.4, γ 90.0
Lu 4c 0.254 0.195 0.418
Lu 4c 0.504 0.554 0.662
Lu 4c 0.844 0.975 0.463
Lu 4c 0.594 0.775 0.212
Lu 4c 0.405 0.763 0.151
Lu 4c 0.655 0.985 0.405
Lu 4c 0.251 0.155 0.752
Lu 2a 0.500 0.580 0.000
Lu 4c 0.350 0.999 0.285
Lu 4c 0.600 0.749 0.534
Lu 4c 0.151 0.003 0.220
Lu 4c 0.247 0.196 0.081
Lu 4c 0.595 0.265 0.349
Lu 4c 0.403 0.271 0.286
Lu 4c 0.505 0.057 0.168
Lu 4c 0.346 0.979 0.966
Lu 4c 0.156 0.983 0.900
Lu 2b 0.500 0.097 0.500
Lu 4c 0.597 0.260 0.034
Ge 4c 0.252 0.886 0.751
Ge 4c 0.499 0.389 0.158
Ge 2a 0.500 0.868 0.000
Ge 2b 0.500 0.361 0.500
Au 4c 0.500 0.888 0.359
Au 4c 0.750 0.862 0.610
Au 4c 0.250 0.865 0.109
Lu has 12 to 14 neighbours at 2.87–3.94 Å (uncounted ones from 3.44); Ge has 8 or 9 neighbours at 2.87–3.44 Å; Au has 8 neighbours at 2.90–3.03 Å.

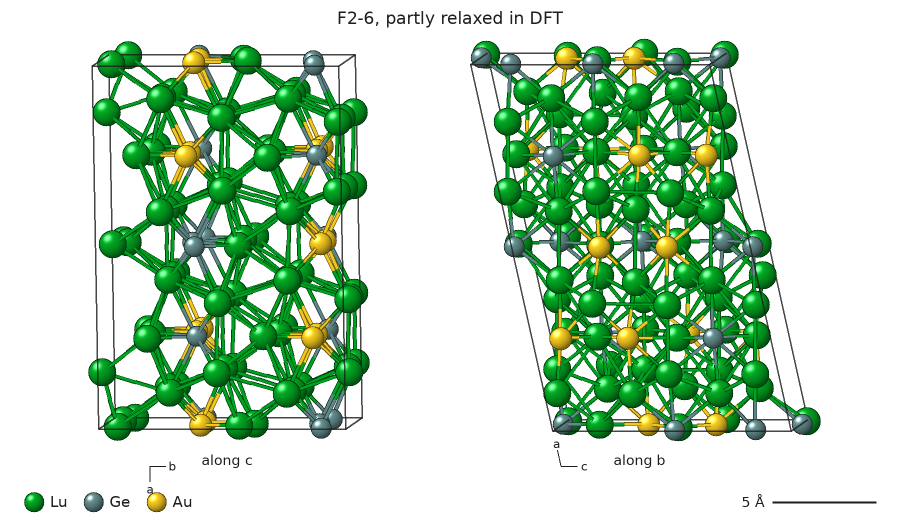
F2-6, partly relaxed in DFT, seen along c (left) and along b (right), with its conventional cell outlined.

Volume 25.54 Å³/atom. Energy +10.6 meV/atom above DFT's lowest, where the learned potential had +4.7 above its own lowest of these.
On the final k-mesh, 3×3×2, the largest force is 0.008 eV/Å.
It is a metal, with 0.913 states per eV and atom at the Fermi level, whose weight in the atoms' spheres is 72% Lu d, 11% Lu p, 6% Au p, 3% Ge p and 3% Au d.
The relaxation and the bands in r²SCAN+rVV10 took 8074 s on 16 CPU cores (AMD EPYC), not counting earlier runs of it.
The density of states per eV and atom, smeared by 0.1 eV, against the energy in eV from the Fermi level. An orbital's share counts only what lies in the atoms' spheres. Energies with no states are left out. Columns: total, Ge p, Lu s, Lu p, Lu d, Lu f, Au d.
-7.0: 0.04 0.00 0.01 0.00 0.00 0.00 0.00
-6.8: 0.14 0.00 0.02 0.00 0.00 0.00 0.00
-6.6: 0.14 0.00 0.01 0.00 0.00 0.00 0.01
-6.4: 0.12 0.00 0.01 0.00 0.00 0.00 0.01
-6.2: 0.16 0.00 0.01 0.00 0.01 0.01 0.04
-6.0: 0.37 0.00 0.01 0.00 0.01 0.04 0.22
-5.8: 1.94 0.00 0.04 0.01 0.05 0.31 1.18
-5.6: 2.57 0.00 0.03 0.02 0.05 0.76 1.35
-5.4: 7.34 0.00 0.01 0.01 0.02 6.46 0.61
-5.2: 33.94 0.01 0.01 0.00 0.01 33.20 0.39
-5.0: 12.27 0.00 0.02 0.01 0.03 11.15 0.82
-4.8: 0.85 0.01 0.02 0.00 0.01 0.44 0.25
-4.6: 0.30 0.01 0.02 0.01 0.01 0.03 0.10
-4.4: 0.23 0.01 0.02 0.01 0.01 0.01 0.05
-4.2: 0.17 0.01 0.03 0.01 0.01 0.00 0.01
-4.0: 0.29 0.03 0.04 0.01 0.02 0.01 0.01
-3.8: 0.38 0.03 0.05 0.01 0.03 0.01 0.01
-3.6: 0.54 0.05 0.07 0.02 0.05 0.01 0.02
-3.4: 0.41 0.04 0.05 0.01 0.04 0.01 0.01
-3.2: 0.39 0.04 0.05 0.01 0.04 0.01 0.01
-3.0: 0.32 0.03 0.04 0.01 0.04 0.00 0.01
-2.8: 0.31 0.03 0.03 0.01 0.04 0.00 0.01
-2.6: 0.41 0.04 0.04 0.01 0.06 0.00 0.01
-2.4: 0.52 0.06 0.05 0.02 0.08 0.01 0.01
-2.2: 0.42 0.05 0.03 0.02 0.07 0.00 0.01
-2.0: 0.43 0.04 0.04 0.02 0.07 0.00 0.01
-1.8: 0.41 0.04 0.03 0.02 0.07 0.00 0.01
-1.6: 0.50 0.05 0.04 0.02 0.10 0.00 0.01
-1.4: 0.50 0.05 0.03 0.02 0.10 0.00 0.01
-1.2: 0.56 0.05 0.03 0.03 0.13 0.01 0.01
-1.0: 0.68 0.04 0.03 0.03 0.17 0.01 0.01
-0.8: 0.75 0.03 0.03 0.04 0.20 0.01 0.01
-0.6: 0.90 0.03 0.02 0.04 0.27 0.01 0.01
-0.4: 1.20 0.03 0.02 0.07 0.37 0.01 0.02
-0.2: 1.08 0.02 0.02 0.06 0.35 0.01 0.02
0.0: 0.89 0.01 0.01 0.05 0.32 0.01 0.01
0.2: 0.84 0.01 0.01 0.04 0.32 0.01 0.01
0.4: 0.99 0.01 0.01 0.04 0.41 0.01 0.02
0.6: 1.05 0.01 0.01 0.04 0.46 0.01 0.02
0.8: 0.89 0.01 0.01 0.03 0.41 0.01 0.02
1.0: 0.79 0.01 0.01 0.02 0.38 0.01 0.02
1.2: 0.75 0.01 0.01 0.02 0.37 0.01 0.02
1.4: 0.83 0.01 0.01 0.02 0.42 0.01 0.02
1.6: 0.91 0.01 0.01 0.02 0.47 0.01 0.02
1.8: 0.98 0.01 0.01 0.02 0.53 0.01 0.02
2.0: 0.96 0.01 0.01 0.02 0.53 0.01 0.02

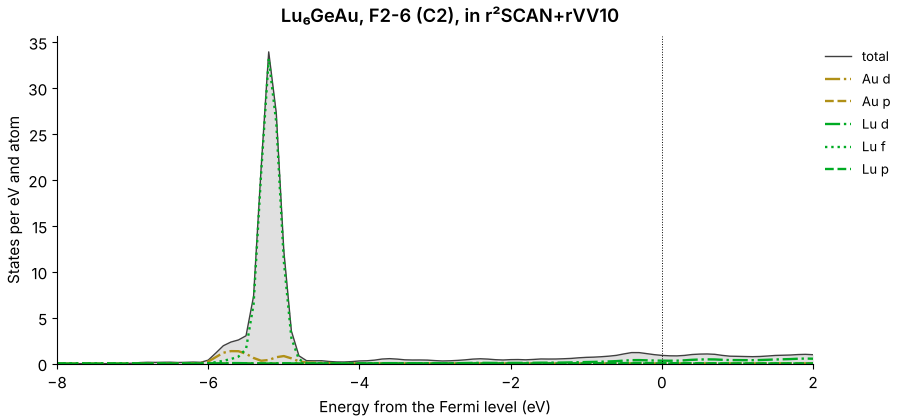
Density of states of F2-6, smeared by 0.1 eV. It is a metal. No bands along a path were calculated for this cell of 48 atoms.

F3-1, one ordering of polymorph F3, has 16 atoms in the cell that was calculated.
Its relaxation, from the learned potential's structure, with the volume in Å³/atom, the pressure in GPa, the largest force in eV/Å and the energy in meV/atom above the last step's:
25.231 -0.13 0.140 +1.63
24.729 +1.32 0.154 +3.91
25.238 -0.12 0.062 +0.62
25.242 -0.11 0.014 +0.03
25.250 -0.13 0.009 0.00
Relaxed:
C2; a 16.243, b 5.898, c 11.111, α 90.0, β 130.6, γ 90.0
Lu 4c 0.087 0.240 0.473
Lu 4c 0.896 0.731 0.316
Lu 4c 0.364 0.555 0.836
Lu 4c 0.969 0.492 0.115
Lu 4c 0.174 0.751 0.448
Lu 4c 0.779 0.231 0.100
Ge 4c 0.960 0.982 0.163
Au 4c 0.295 0.021 0.753
Lu has 11 to 14 neighbours at 2.86–3.90 Å (uncounted ones from 3.32); Ge has 9 neighbours at 2.89–3.32 Å; Au has 9 neighbours at 2.86–3.27 Å.

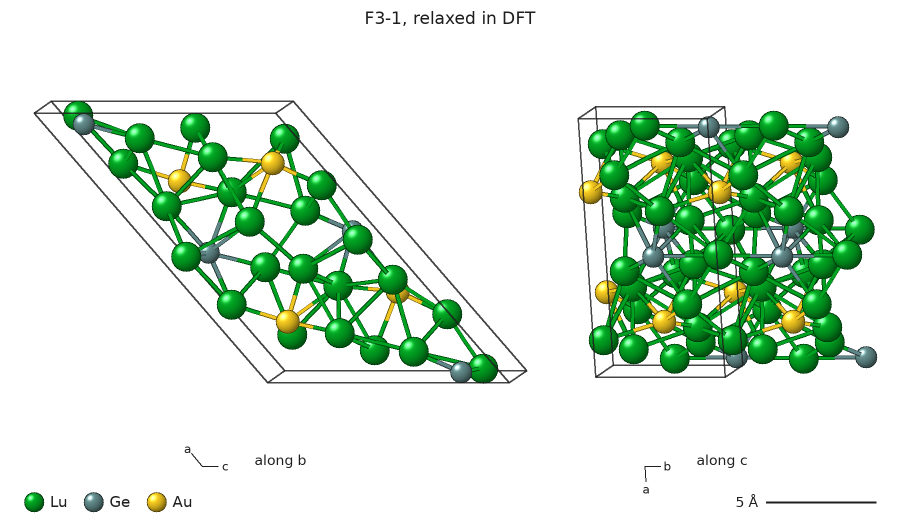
F3-1, relaxed in DFT, seen along b (left) and along c (right), with its conventional cell outlined.

Volume 25.25 Å³/atom. Energy +12.8 meV/atom above DFT's lowest, where the learned potential had +4.3 above its own lowest of these.
On the final k-mesh, 6×4×4, the largest force is 0.025 eV/Å.
It is a metal, with 0.934 states per eV and atom at the Fermi level, whose weight in the atoms' spheres is 75% Lu d, 9% Lu p, 4% Au p, 3% Au d and 3% Ge p.
The relaxation and the bands in r²SCAN+rVV10 took 3797 s on 60 CPU cores (Intel(R) Xeon(R) Processor).
The bands nearest the Fermi level, in eV from it:
Γ: -1.18 -0.93 -0.75 -0.72 -0.69 -0.37 -0.24 -0.19 0.08 0.17 0.26 0.35 0.55 0.61 0.66 0.87
C: -1.27 -1.05 -0.97 -0.55 -0.41 -0.29 -0.04 -0.02 0.25 0.33 0.49 0.52 0.70 0.73 0.81 1.08
C_2: -1.27 -1.05 -0.97 -0.55 -0.41 -0.29 -0.04 -0.02 0.25 0.33 0.49 0.52 0.70 0.73 0.81 1.08
Y_2: -0.90 -0.65 -0.59 -0.53 -0.39 -0.35 -0.25 -0.06 -0.01 0.05 0.24 0.34 0.41 0.53 0.70 0.96
M_2: -0.91 -0.69 -0.69 -0.58 -0.53 -0.30 -0.27 -0.22 -0.14 -0.01 0.18 0.48 0.63 0.70 0.72 0.88
D: -1.17 -1.09 -0.91 -0.65 -0.40 -0.20 -0.15 0.09 0.14 0.38 0.40 0.53 0.63 0.78 0.78 0.87
D_2: -1.17 -1.09 -0.91 -0.65 -0.40 -0.20 -0.15 0.09 0.14 0.38 0.40 0.53 0.63 0.78 0.78 0.87
A: -0.89 -0.84 -0.68 -0.61 -0.57 -0.33 -0.29 -0.12 -0.07 0.15 0.26 0.31 0.48 0.50 0.81 0.83
L_2: -1.26 -1.07 -0.93 -0.78 -0.39 -0.17 -0.13 -0.04 0.17 0.30 0.50 0.61 0.66 0.70 0.79 0.94
V_2: -1.19 -1.12 -0.78 -0.57 -0.41 -0.29 -0.05 0.10 0.23 0.34 0.36 0.51 0.64 0.74 0.89 0.98
0.25 of the way from Γ to C: -0.94 -0.88 -0.71 -0.67 -0.58 -0.45 -0.25 -0.22 0.06 0.09 0.31 0.35 0.63 0.69 0.71 0.86
0.5 of the way from Γ to C: -0.98 -0.83 -0.73 -0.59 -0.46 -0.44 -0.24 -0.03 0.06 0.15 0.36 0.40 0.64 0.69 0.84 0.86
0.75 of the way from Γ to C: -1.08 -1.08 -0.94 -0.56 -0.51 -0.30 -0.04 0.05 0.22 0.27 0.42 0.47 0.70 0.71 0.94 1.00
0.25 of the way from C_2 to Y_2: -1.22 -0.87 -0.83 -0.57 -0.34 -0.32 -0.14 -0.09 0.19 0.34 0.44 0.46 0.56 0.69 0.83 1.02
0.5 of the way from C_2 to Y_2: -1.04 -0.69 -0.69 -0.58 -0.36 -0.28 -0.22 -0.15 0.11 0.23 0.29 0.42 0.43 0.66 0.88 0.92
0.75 of the way from C_2 to Y_2: -0.94 -0.66 -0.62 -0.55 -0.37 -0.30 -0.27 -0.08 0.03 0.09 0.21 0.34 0.41 0.59 0.79 0.94
0.25 of the way from Y_2 to Γ: -0.88 -0.65 -0.58 -0.50 -0.46 -0.34 -0.27 -0.18 -0.01 0.08 0.25 0.34 0.39 0.53 0.74 0.93
0.5 of the way from Y_2 to Γ: -0.90 -0.77 -0.64 -0.54 -0.45 -0.43 -0.28 -0.24 -0.02 0.19 0.23 0.33 0.43 0.55 0.76 0.87
0.75 of the way from Y_2 to Γ: -1.05 -0.88 -0.75 -0.66 -0.57 -0.37 -0.28 -0.20 0.02 0.19 0.26 0.36 0.45 0.62 0.73 0.85
0.25 of the way from Γ to M_2: -1.08 -0.91 -0.77 -0.69 -0.61 -0.36 -0.28 -0.18 -0.03 0.16 0.30 0.35 0.55 0.68 0.72 0.86
0.5 of the way from Γ to M_2: -1.06 -0.82 -0.73 -0.62 -0.49 -0.34 -0.33 -0.18 -0.13 0.08 0.30 0.40 0.61 0.72 0.79 0.81
0.75 of the way from Γ to M_2: -0.99 -0.74 -0.69 -0.55 -0.52 -0.33 -0.28 -0.19 -0.14 -0.02 0.23 0.46 0.65 0.69 0.75 0.84
0.25 of the way from M_2 to D: -0.85 -0.76 -0.65 -0.57 -0.56 -0.36 -0.21 -0.19 -0.05 0.11 0.16 0.36 0.67 0.74 0.76 0.89
0.5 of the way from M_2 to D: -1.09 -0.87 -0.71 -0.52 -0.49 -0.29 -0.14 -0.02 -0.01 0.15 0.24 0.31 0.65 0.77 0.78 1.01
0.75 of the way from M_2 to D: -1.20 -1.00 -0.87 -0.59 -0.46 -0.25 -0.11 0.06 0.09 0.25 0.32 0.49 0.61 0.73 0.81 0.98
0.25 of the way from D_2 to A: -1.14 -0.93 -0.89 -0.59 -0.32 -0.24 -0.10 0.03 0.12 0.32 0.43 0.50 0.56 0.56 0.67 0.88
0.5 of the way from D_2 to A: -0.96 -0.88 -0.72 -0.51 -0.50 -0.28 -0.14 0.01 0.03 0.13 0.33 0.41 0.43 0.62 0.65 0.93
0.75 of the way from D_2 to A: -0.91 -0.78 -0.69 -0.63 -0.58 -0.35 -0.27 -0.07 -0.01 0.15 0.23 0.34 0.45 0.56 0.75 0.87
0.25 of the way from A to Γ: -0.99 -0.84 -0.68 -0.63 -0.51 -0.33 -0.25 -0.18 -0.03 0.18 0.27 0.29 0.45 0.53 0.79 0.82
0.5 of the way from A to Γ: -1.18 -0.88 -0.74 -0.64 -0.46 -0.33 -0.28 -0.15 0.02 0.20 0.26 0.31 0.43 0.57 0.73 0.84
0.75 of the way from A to Γ: -1.19 -0.93 -0.79 -0.67 -0.56 -0.35 -0.30 -0.14 0.05 0.19 0.25 0.34 0.50 0.61 0.67 0.86
0.25 of the way from L_2 to Γ: -1.11 -1.00 -0.84 -0.75 -0.40 -0.23 -0.14 -0.06 0.22 0.27 0.38 0.43 0.61 0.70 0.76 0.93
0.5 of the way from L_2 to Γ: -1.00 -0.82 -0.77 -0.60 -0.46 -0.37 -0.22 -0.09 0.01 0.12 0.34 0.40 0.60 0.71 0.76 0.88
0.75 of the way from L_2 to Γ: -1.03 -0.90 -0.72 -0.66 -0.58 -0.41 -0.29 -0.16 0.01 0.12 0.31 0.35 0.63 0.66 0.70 0.87
0.25 of the way from Γ to V_2: -1.01 -0.86 -0.72 -0.66 -0.60 -0.42 -0.25 -0.22 0.03 0.13 0.29 0.36 0.57 0.65 0.74 0.87
0.5 of the way from Γ to V_2: -0.90 -0.85 -0.69 -0.60 -0.43 -0.35 -0.29 -0.08 -0.02 0.15 0.36 0.39 0.54 0.67 0.82 0.88
0.75 of the way from Γ to V_2: -1.07 -0.97 -0.77 -0.59 -0.43 -0.28 -0.09 0.05 0.14 0.27 0.37 0.45 0.57 0.72 0.85 0.90
The density of states per eV and atom, smeared by 0.1 eV, against the energy in eV from the Fermi level. An orbital's share counts only what lies in the atoms' spheres. Energies with no states are left out. Columns: total, Ge p, Lu s, Lu p, Lu d, Lu f, Au d.
-6.6: 0.01 0.00 0.00 0.00 0.00 0.00 0.00
-6.4: 0.16 0.00 0.02 0.00 0.01 0.00 0.00
-6.2: 0.30 0.00 0.03 0.01 0.01 0.01 0.02
-6.0: 0.34 0.00 0.03 0.01 0.01 0.02 0.04
-5.8: 0.99 0.00 0.03 0.01 0.03 0.19 0.47
-5.6: 3.90 0.00 0.04 0.02 0.08 1.15 2.09
-5.4: 8.58 0.00 0.01 0.01 0.03 7.37 0.87
-5.2: 33.37 0.01 0.02 0.00 0.03 32.58 0.45
-5.0: 11.92 0.00 0.02 0.01 0.03 10.64 0.97
-4.8: 0.53 0.00 0.00 0.00 0.00 0.38 0.12
-4.6: 0.02 0.00 0.00 0.00 0.00 0.00 0.00
-4.4: 0.11 0.01 0.02 0.00 0.00 0.00 0.01
-4.2: 0.25 0.01 0.04 0.01 0.01 0.01 0.01
-4.0: 0.38 0.03 0.06 0.01 0.02 0.01 0.01
-3.8: 0.46 0.04 0.07 0.01 0.03 0.01 0.02
-3.6: 0.43 0.04 0.06 0.01 0.04 0.01 0.01
-3.4: 0.42 0.04 0.05 0.01 0.05 0.01 0.01
-3.2: 0.36 0.04 0.04 0.01 0.04 0.00 0.01
-3.0: 0.42 0.05 0.04 0.02 0.05 0.00 0.01
-2.8: 0.47 0.06 0.05 0.02 0.06 0.01 0.01
-2.6: 0.37 0.04 0.04 0.01 0.05 0.00 0.01
-2.4: 0.37 0.04 0.04 0.02 0.05 0.00 0.01
-2.2: 0.42 0.04 0.04 0.02 0.06 0.00 0.01
-2.0: 0.37 0.04 0.03 0.02 0.06 0.00 0.01
-1.8: 0.36 0.03 0.03 0.02 0.07 0.00 0.01
-1.6: 0.50 0.04 0.03 0.02 0.11 0.01 0.01
-1.4: 0.60 0.05 0.04 0.03 0.14 0.01 0.01
-1.2: 0.69 0.05 0.04 0.03 0.17 0.01 0.01
-1.0: 0.76 0.05 0.04 0.04 0.20 0.01 0.01
-0.8: 0.82 0.04 0.03 0.04 0.23 0.01 0.01
-0.6: 0.86 0.03 0.02 0.05 0.25 0.01 0.01
-0.4: 0.91 0.02 0.02 0.05 0.30 0.01 0.01
-0.2: 1.05 0.02 0.02 0.05 0.37 0.01 0.02
0.0: 0.89 0.01 0.01 0.04 0.34 0.01 0.02
0.2: 0.99 0.01 0.01 0.05 0.39 0.01 0.02
0.4: 1.09 0.01 0.01 0.05 0.44 0.01 0.02
0.6: 1.03 0.01 0.01 0.04 0.45 0.01 0.02
0.8: 1.08 0.01 0.01 0.04 0.50 0.01 0.02
1.0: 0.94 0.01 0.01 0.03 0.46 0.01 0.02
1.2: 0.76 0.00 0.01 0.02 0.38 0.01 0.02
1.4: 0.77 0.01 0.01 0.02 0.40 0.01 0.02
1.6: 0.73 0.01 0.01 0.02 0.39 0.01 0.02
1.8: 0.71 0.00 0.01 0.02 0.38 0.01 0.01
2.0: 0.76 0.01 0.01 0.02 0.42 0.01 0.02
2.2: 0.67 0.00 0.01 0.01 0.37 0.01 0.01
2.4: 0.68 0.01 0.01 0.01 0.40 0.01 0.01
2.6: 0.68 0.01 0.01 0.01 0.40 0.01 0.01
2.8: 0.64 0.01 0.01 0.01 0.38 0.01 0.01
3.0: 0.72 0.01 0.01 0.01 0.44 0.01 0.02
3.2: 0.66 0.01 0.01 0.01 0.41 0.01 0.01
3.4: 0.81 0.01 0.02 0.01 0.49 0.02 0.02

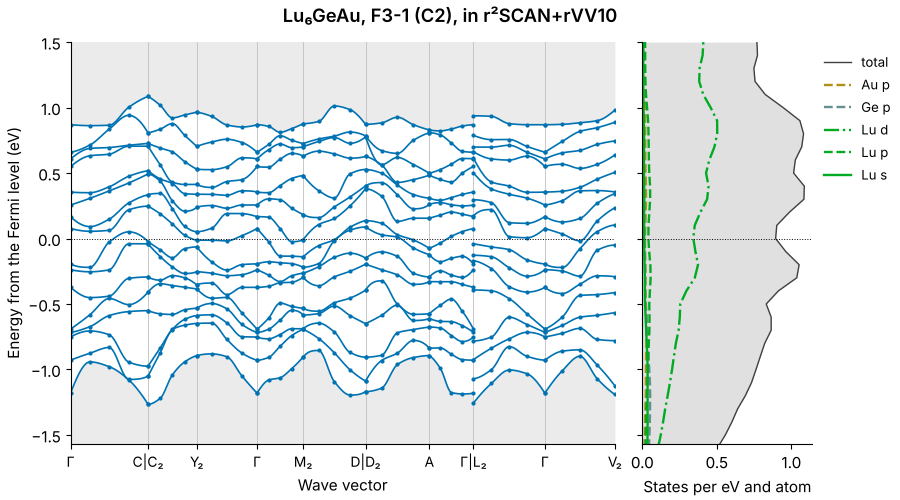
Bands and density of states of F3-1, in its cell of 16 atoms. It is a metal. Dots are calculated levels and lines join them in order of energy; only 16 bands round the Fermi level were kept, and any others lie in the grey areas.

F3-15, an ordering of polymorph F3, has 32 atoms in the cell that was calculated.
Relaxed:
P1; a 8.708, b 8.926, c 11.756, α 71.1, β 69.8, γ 87.9
Lu 0.282 0.470 0.933
Lu 0.680 0.528 0.816
Lu 0.526 0.310 0.152
Lu 0.477 0.684 0.076
Lu 0.112 0.822 0.035
Lu 0.902 0.158 0.006
Lu 0.182 0.107 0.168
Lu 0.827 0.880 0.819
Lu 0.100 0.442 0.243
Lu 0.890 0.540 0.016
Lu 0.550 0.096 0.956
Lu 0.466 0.914 0.773
Lu 0.297 0.485 0.433
Lu 0.699 0.527 0.314
Lu 0.521 0.324 0.656
Lu 0.466 0.697 0.582
Lu 0.108 0.843 0.535
Lu 0.883 0.164 0.521
Lu 0.178 0.114 0.672
Lu 0.827 0.886 0.316
Lu 0.097 0.460 0.740
Lu 0.894 0.554 0.516
Lu 0.554 0.117 0.445
Lu 0.461 0.893 0.277
Ge 0.158 0.756 0.788
Ge 0.755 0.837 0.594
Ge 0.251 0.152 0.887
Ge 0.761 0.834 0.091
Au 0.852 0.244 0.233
Au 0.247 0.172 0.390
Au 0.162 0.752 0.282
Au 0.839 0.250 0.744
Lu has 11 to 14 neighbours at 2.86–3.98 Å (uncounted ones from 3.26); Ge has 9 neighbours at 2.88–3.37 Å; Au has 9 neighbours at 2.86–3.39 Å.
Volume 25.27 Å³/atom. Energy +24.2 meV/atom above DFT's lowest, where the learned potential had +11.8 above its own lowest of these.
On the final k-mesh, 4×4×3, the largest force is 0.025 eV/Å.
It is a metal, with 1.060 states per eV and atom at the Fermi level, whose weight in the atoms' spheres is 74% Lu d, 10% Lu p, 4% Au p, 3% Au d and 3% Ge p.
The relaxation and the bands in r²SCAN+rVV10 took 7067 s on 60 CPU cores (AMD EPYC), not counting earlier runs of it.

F3-31, an ordering of polymorph F3, has 32 atoms in the cell that was calculated.
Relaxed:
P1; a 8.755, b 8.882, c 11.813, α 70.1, β 69.6, γ 79.4
Lu 0.522 0.683 0.066
Lu 0.475 0.311 0.169
Lu 0.684 0.489 0.828
Lu 0.294 0.512 0.926
Lu 0.166 0.884 0.985
Lu 0.829 0.130 0.005
Lu 0.870 0.843 0.831
Lu 0.109 0.169 0.196
Lu 0.524 0.895 0.753
Lu 0.467 0.092 0.975
Lu 0.891 0.465 0.040
Lu 0.109 0.547 0.219
Lu 0.526 0.692 0.562
Lu 0.475 0.310 0.674
Lu 0.712 0.479 0.333
Lu 0.317 0.527 0.414
Lu 0.174 0.881 0.479
Lu 0.825 0.110 0.507
Lu 0.895 0.833 0.340
Lu 0.123 0.146 0.703
Lu 0.546 0.901 0.256
Lu 0.462 0.120 0.466
Lu 0.911 0.453 0.538
Lu 0.094 0.531 0.722
Ge 0.249 0.841 0.218
Ge 0.837 0.756 0.612
Ge 0.762 0.168 0.257
Ge 0.163 0.238 0.913
Au 0.763 0.183 0.757
Au 0.160 0.239 0.408
Au 0.229 0.807 0.735
Au 0.837 0.763 0.108
Lu has 12 to 15 neighbours at 2.87–4.02 Å (uncounted ones from 3.30); Ge has 9 neighbours at 2.87–3.30 Å; Au has 8 or 9 neighbours at 2.87–3.23 Å.
Volume 25.23 Å³/atom. Energy +29.1 meV/atom above DFT's lowest, where the learned potential had +14.3 above its own lowest of these.
On the final k-mesh, 4×4×3, the largest force is 0.033 eV/Å.
It is a metal, with 1.112 states per eV and atom at the Fermi level, whose weight in the atoms' spheres is 74% Lu d, 10% Lu p, 4% Au p and 3% Au d.
The relaxation and the bands in r²SCAN+rVV10 took 17918 s on 60 CPU cores (Intel(R) Xeon(R) Processor), not counting earlier runs of it.

F3-8, an ordering of polymorph F3, has 32 atoms in the cell that was calculated.
Relaxed:
P1; a 8.710, b 8.926, c 11.769, α 71.1, β 69.8, γ 88.5
Lu 0.282 0.481 0.931
Lu 0.678 0.532 0.812
Lu 0.522 0.313 0.151
Lu 0.475 0.684 0.074
Lu 0.113 0.836 0.030
Lu 0.886 0.158 0.014
Lu 0.179 0.116 0.174
Lu 0.827 0.885 0.816
Lu 0.106 0.452 0.240
Lu 0.883 0.545 0.016
Lu 0.542 0.090 0.956
Lu 0.467 0.894 0.771
Lu 0.299 0.473 0.434
Lu 0.702 0.524 0.320
Lu 0.527 0.313 0.661
Lu 0.471 0.686 0.581
Lu 0.114 0.833 0.537
Lu 0.903 0.166 0.513
Lu 0.185 0.109 0.671
Lu 0.829 0.883 0.319
Lu 0.085 0.453 0.742
Lu 0.902 0.553 0.514
Lu 0.556 0.113 0.449
Lu 0.463 0.900 0.278
Ge 0.150 0.754 0.788
Ge 0.253 0.162 0.390
Ge 0.764 0.841 0.590
Ge 0.758 0.829 0.095
Au 0.849 0.250 0.236
Au 0.169 0.757 0.277
Au 0.836 0.243 0.742
Au 0.246 0.172 0.892
Lu has 11 to 14 neighbours at 2.84–4.03 Å (uncounted ones from 3.20); Ge has 9 neighbours at 2.88–3.34 Å; Au has 8 or 9 neighbours at 2.84–3.31 Å.
Volume 25.27 Å³/atom. Energy +24.2 meV/atom above DFT's lowest, where the learned potential had +10.9 above its own lowest of these.
On the final k-mesh, 4×4×3, the largest force is 0.025 eV/Å.
It is a metal, with 1.047 states per eV and atom at the Fermi level, whose weight in the atoms' spheres is 74% Lu d, 10% Lu p, 5% Au p, 3% Au d and 3% Ge p.
The relaxation and the bands in r²SCAN+rVV10 took 32327 s on 60 CPU cores (Intel(R) Xeon(R) Processor), not counting earlier runs of it.

S133, an ordered state of polymorph F1, has 16 atoms in the cell that was calculated.
Its relaxation, from the learned potential's structure, with the volume in Å³/atom, the pressure in GPa, the largest force in eV/Å and the energy in meV/atom above the last step's:
25.813 -0.11 0.096 +0.80
25.299 +1.25 0.105 +2.99
25.841 -0.16 0.037 +0.13
25.833 -0.13 0.012 0.00
Relaxed:
P21/m; a 6.270, b 9.180, c 7.193, α 90.0, β 93.3, γ 90.0
Lu 4f 0.828 0.944 0.680
Lu 4f 0.664 0.552 0.184
Lu 2e 0.390 0.750 0.507
Lu 2e 0.140 0.750 0.038
Ge 2e 0.564 0.750 0.880
Au 2e 0.951 0.750 0.395
Lu has 11 to 14 neighbours at 2.82–3.85 Å (uncounted ones from 3.65); Ge has 8 neighbours at 2.83–3.14 Å; Au has 8 neighbours at 2.82–3.19 Å.

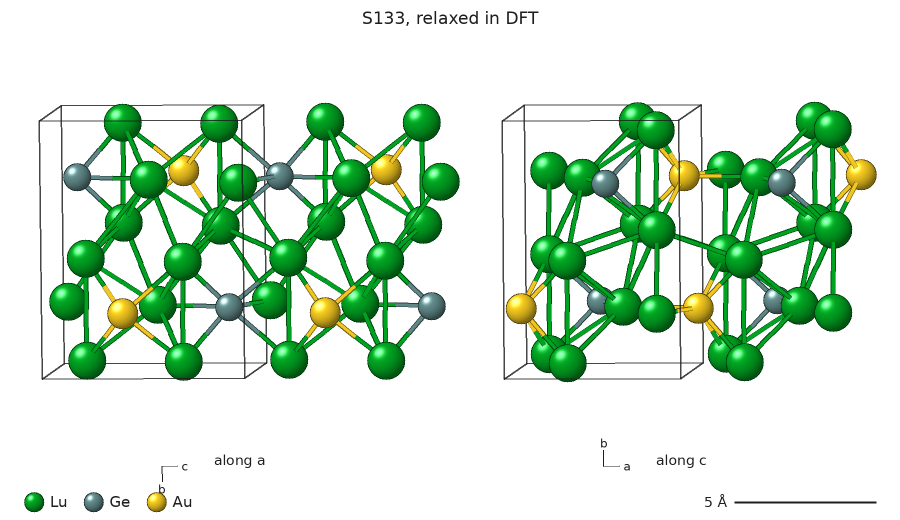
S133, relaxed in DFT, seen along a (left) and along c (right), with its conventional cell outlined.

Volume 25.83 Å³/atom. Energy +12.3 meV/atom above DFT's lowest, where the learned potential had +8.9 above its own lowest of these.
On the final k-mesh, 6×5×4, the largest force is 0.028 eV/Å.
It is a metal, with 0.943 states per eV and atom at the Fermi level, whose weight in the atoms' spheres is 71% Lu d, 10% Lu p, 6% Au p, 4% Au d and 4% Ge p.
The relaxation and the bands in r²SCAN+rVV10 took 5855 s on 16 CPU cores (AMD EPYC).
The bands nearest the Fermi level, in eV from it:
Γ: -0.97 -0.69 -0.60 -0.44 -0.37 -0.26 -0.26 -0.01 0.01 0.11 0.13 0.62 0.92 0.92 1.12 1.25
Z: -0.71 -0.71 -0.60 -0.60 -0.24 -0.24 -0.14 -0.14 0.25 0.25 0.49 0.49 0.63 0.63 1.16 1.16
D: -0.85 -0.85 -0.54 -0.54 -0.21 -0.21 -0.01 -0.01 0.22 0.22 0.59 0.59 0.83 0.83 0.97 0.97
B: -0.79 -0.69 -0.61 -0.28 -0.26 -0.19 -0.14 0.12 0.13 0.46 0.54 0.61 0.65 0.77 0.97 1.25
A: -0.90 -0.62 -0.46 -0.41 -0.33 -0.32 -0.16 0.23 0.29 0.37 0.58 0.78 0.85 0.95 0.98 1.17
E: -0.98 -0.98 -0.35 -0.35 -0.33 -0.33 -0.08 -0.08 0.46 0.46 0.75 0.75 0.81 0.81 0.96 0.96
C_2: -0.91 -0.91 -0.67 -0.67 -0.34 -0.34 0.14 0.14 0.40 0.40 0.58 0.58 0.81 0.81 1.04 1.04
Y_2: -1.01 -0.83 -0.80 -0.50 -0.31 -0.05 0.00 0.05 0.21 0.36 0.55 0.84 0.90 0.96 1.02 1.17
0.25 of the way from Γ to Z: -0.94 -0.76 -0.52 -0.49 -0.45 -0.20 -0.20 -0.01 0.03 0.07 0.20 0.56 0.87 0.90 1.18 1.22
0.5 of the way from Γ to Z: -0.86 -0.81 -0.55 -0.48 -0.40 -0.19 -0.16 -0.07 0.08 0.16 0.33 0.47 0.77 0.83 1.17 1.25
0.75 of the way from Γ to Z: -0.78 -0.76 -0.62 -0.50 -0.30 -0.22 -0.15 -0.11 0.14 0.29 0.40 0.48 0.65 0.72 1.14 1.23
0.25 of the way from Z to D: -0.77 -0.77 -0.51 -0.51 -0.25 -0.25 -0.13 -0.13 0.25 0.25 0.48 0.48 0.67 0.67 1.16 1.16
0.5 of the way from Z to D: -0.80 -0.80 -0.44 -0.44 -0.26 -0.26 -0.09 -0.09 0.24 0.24 0.50 0.50 0.76 0.76 1.10 1.10
0.75 of the way from Z to D: -0.81 -0.81 -0.49 -0.49 -0.23 -0.23 -0.04 -0.04 0.22 0.22 0.56 0.56 0.83 0.83 1.00 1.00
0.25 of the way from D to B: -0.86 -0.79 -0.60 -0.50 -0.28 -0.16 -0.06 0.07 0.20 0.23 0.59 0.61 0.77 0.79 0.93 1.06
0.5 of the way from D to B: -0.81 -0.67 -0.64 -0.46 -0.31 -0.18 -0.07 0.14 0.19 0.26 0.53 0.63 0.74 0.79 0.89 1.13
0.75 of the way from D to B: -0.79 -0.67 -0.62 -0.30 -0.27 -0.22 -0.12 0.14 0.17 0.34 0.53 0.64 0.70 0.80 0.91 1.18
0.25 of the way from B to Γ: -0.80 -0.70 -0.58 -0.52 -0.21 -0.15 -0.13 0.09 0.12 0.36 0.53 0.56 0.74 0.89 0.98 1.21
0.5 of the way from B to Γ: -0.82 -0.78 -0.59 -0.53 -0.28 -0.21 -0.06 0.03 0.09 0.19 0.32 0.65 0.81 1.02 1.11 1.18
0.75 of the way from B to Γ: -0.94 -0.68 -0.66 -0.37 -0.36 -0.32 -0.08 0.01 0.01 0.11 0.14 0.63 0.88 0.97 1.12 1.24
0.25 of the way from Γ to A: -0.81 -0.78 -0.66 -0.34 -0.20 -0.16 -0.04 0.00 0.04 0.10 0.19 0.68 0.79 0.94 0.97 1.23
0.5 of the way from Γ to A: -1.02 -0.76 -0.66 -0.28 -0.08 -0.02 0.06 0.06 0.16 0.26 0.31 0.72 0.79 0.79 0.87 0.98
0.75 of the way from Γ to A: -0.84 -0.78 -0.59 -0.37 -0.24 -0.14 -0.05 0.16 0.30 0.38 0.51 0.76 0.81 0.83 0.90 1.07
0.25 of the way from A to E: -0.88 -0.61 -0.53 -0.40 -0.33 -0.29 -0.13 0.24 0.24 0.43 0.60 0.76 0.85 0.89 1.04 1.18
0.5 of the way from A to E: -0.83 -0.72 -0.58 -0.36 -0.33 -0.24 -0.11 0.12 0.29 0.54 0.65 0.70 0.82 0.86 1.08 1.10
0.75 of the way from A to E: -0.90 -0.86 -0.47 -0.35 -0.34 -0.22 -0.13 0.00 0.37 0.58 0.67 0.72 0.79 0.86 1.00 1.01
0.25 of the way from E to Z: -0.83 -0.83 -0.41 -0.41 -0.27 -0.27 0.02 0.02 0.29 0.29 0.70 0.70 0.84 0.84 0.95 0.95
0.5 of the way from E to Z: -0.69 -0.69 -0.46 -0.46 -0.26 -0.26 0.04 0.04 0.18 0.18 0.62 0.62 0.77 0.77 1.08 1.08
0.75 of the way from E to Z: -0.65 -0.65 -0.55 -0.55 -0.27 -0.27 -0.06 -0.06 0.19 0.19 0.58 0.58 0.64 0.64 1.16 1.16
0.25 of the way from Z to C_2: -0.83 -0.83 -0.57 -0.57 -0.29 -0.29 -0.01 -0.01 0.19 0.19 0.55 0.55 0.68 0.68 1.17 1.17
0.5 of the way from Z to C_2: -0.90 -0.90 -0.64 -0.64 -0.31 -0.31 0.10 0.10 0.26 0.26 0.55 0.55 0.81 0.81 1.17 1.17
0.75 of the way from Z to C_2: -0.93 -0.93 -0.68 -0.68 -0.33 -0.33 0.12 0.12 0.39 0.39 0.55 0.55 0.85 0.85 1.08 1.08
0.25 of the way from C_2 to Y_2: -0.95 -0.87 -0.72 -0.62 -0.41 -0.24 0.13 0.13 0.31 0.48 0.59 0.60 0.73 0.87 0.99 1.14
0.5 of the way from C_2 to Y_2: -0.92 -0.85 -0.77 -0.58 -0.39 -0.17 0.11 0.12 0.24 0.49 0.55 0.67 0.77 0.89 0.99 1.20
0.75 of the way from C_2 to Y_2: -0.93 -0.84 -0.79 -0.53 -0.34 -0.12 0.07 0.09 0.20 0.40 0.55 0.78 0.89 0.90 1.01 1.19
0.25 of the way from Y_2 to Γ: -1.03 -0.78 -0.72 -0.53 -0.26 -0.07 -0.02 0.04 0.20 0.32 0.59 0.69 0.81 0.93 1.03 1.11
0.5 of the way from Y_2 to Γ: -0.94 -0.77 -0.59 -0.52 -0.24 -0.14 -0.12 -0.02 0.16 0.18 0.48 0.68 0.70 0.87 1.00 1.17
0.75 of the way from Y_2 to Γ: -0.91 -0.68 -0.60 -0.46 -0.31 -0.29 -0.21 0.00 0.06 0.12 0.24 0.61 0.82 0.95 1.02 1.26
The density of states per eV and atom, smeared by 0.1 eV, against the energy in eV from the Fermi level. An orbital's share counts only what lies in the atoms' spheres. Energies with no states are left out. Columns: total, Ge p, Lu s, Lu p, Lu d, Lu f, Au d.
-6.6: 0.04 0.00 0.00 0.00 0.00 0.00 0.00
-6.4: 0.22 0.00 0.03 0.01 0.01 0.01 0.01
-6.2: 0.32 0.00 0.03 0.01 0.01 0.01 0.02
-6.0: 0.66 0.00 0.03 0.01 0.02 0.09 0.30
-5.8: 3.55 0.00 0.05 0.02 0.08 0.69 2.16
-5.6: 2.77 0.00 0.02 0.02 0.06 0.83 1.43
-5.4: 13.28 0.00 0.01 0.00 0.01 13.01 0.11
-5.2: 32.00 0.01 0.02 0.01 0.03 31.22 0.45
-5.0: 6.93 0.00 0.01 0.01 0.02 6.21 0.53
-4.8: 0.16 0.00 0.00 0.00 0.00 0.13 0.02
-4.6: 0.02 0.00 0.00 0.00 0.00 0.00 0.00
-4.4: 0.07 0.00 0.01 0.00 0.00 0.00 0.00
-4.2: 0.24 0.02 0.04 0.01 0.01 0.01 0.01
-4.0: 0.42 0.03 0.06 0.01 0.02 0.01 0.01
-3.8: 0.38 0.03 0.06 0.01 0.03 0.01 0.01
-3.6: 0.44 0.04 0.06 0.01 0.04 0.01 0.01
-3.4: 0.54 0.05 0.07 0.02 0.05 0.01 0.01
-3.2: 0.48 0.05 0.06 0.02 0.05 0.01 0.01
-3.0: 0.45 0.05 0.05 0.02 0.05 0.01 0.01
-2.8: 0.44 0.05 0.04 0.02 0.06 0.01 0.01
-2.6: 0.36 0.04 0.03 0.01 0.05 0.00 0.01
-2.4: 0.30 0.04 0.02 0.01 0.04 0.00 0.01
-2.2: 0.30 0.03 0.03 0.01 0.05 0.00 0.00
-2.0: 0.36 0.04 0.03 0.01 0.07 0.00 0.00
-1.8: 0.47 0.05 0.03 0.02 0.08 0.01 0.01
-1.6: 0.50 0.04 0.03 0.02 0.09 0.00 0.01
-1.4: 0.58 0.04 0.04 0.03 0.13 0.01 0.01
-1.2: 0.73 0.05 0.04 0.04 0.17 0.01 0.01
-1.0: 0.75 0.04 0.03 0.04 0.19 0.01 0.01
-0.8: 0.84 0.03 0.03 0.04 0.23 0.01 0.01
-0.6: 0.81 0.02 0.02 0.04 0.24 0.01 0.01
-0.4: 0.97 0.02 0.02 0.05 0.31 0.01 0.01
-0.2: 0.99 0.02 0.02 0.05 0.33 0.01 0.01
0.0: 0.93 0.02 0.01 0.05 0.33 0.01 0.02
0.2: 0.94 0.02 0.01 0.04 0.35 0.01 0.02
0.4: 0.68 0.01 0.01 0.03 0.27 0.01 0.01
0.6: 0.94 0.01 0.01 0.03 0.41 0.01 0.02
0.8: 1.09 0.01 0.01 0.04 0.49 0.01 0.02
1.0: 0.98 0.01 0.01 0.03 0.46 0.01 0.02
1.2: 0.93 0.01 0.01 0.03 0.46 0.01 0.02
1.4: 0.90 0.01 0.01 0.02 0.46 0.01 0.02
1.6: 0.91 0.01 0.01 0.02 0.47 0.01 0.02
1.8: 0.93 0.01 0.01 0.02 0.49 0.01 0.02
2.0: 0.89 0.01 0.01 0.02 0.49 0.01 0.02

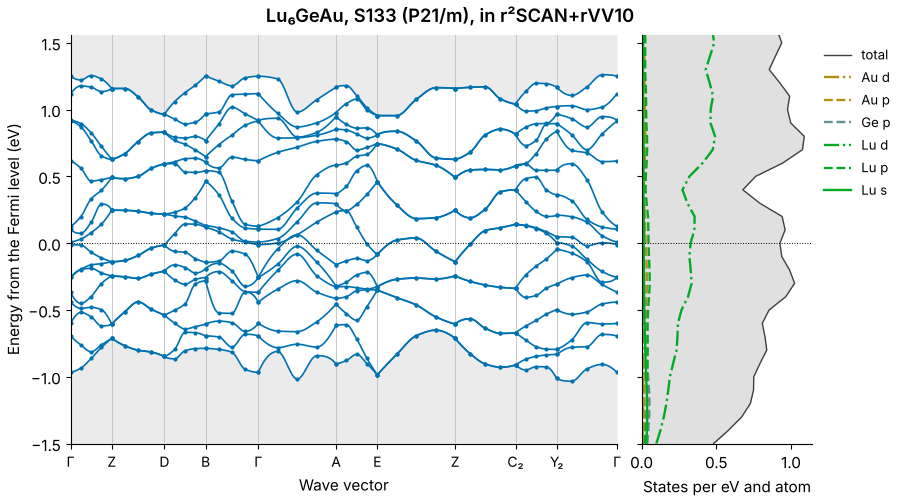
Bands and density of states of S133, in its cell of 16 atoms. It is a metal. Dots are calculated levels and lines join them in order of energy; only 16 bands round the Fermi level were kept, and any others lie in the grey areas.

S152, an ordered state, has 24 atoms in the cell that was calculated.
Its relaxation, from the learned potential's structure, with the volume in Å³/atom, the pressure in GPa, the largest force in eV/Å and the energy in meV/atom above the last step's:
25.588 +1.21 0.303 +1.88
25.588 -0.01 0.178 +1.91
25.080 +1.30 0.168 +4.22
25.600 -0.07 0.084 +0.26
25.627 -0.23 0.049 +0.09
25.601 -0.18 0.029 0.00
The relaxation didn't finish. Its last structure:
P1; a 3.874, b 6.250, c 26.778, α 90.9, β 94.1, γ 108.0
Lu 0.924 0.760 0.167
Lu 0.904 0.550 0.334
Lu 0.197 0.375 0.099
Lu 0.371 0.890 0.931
Lu 0.450 0.916 0.062
Lu 0.262 0.371 0.230
Lu 0.087 0.755 0.495
Lu 0.386 0.418 0.430
Lu 0.564 0.935 0.270
Lu 0.651 0.977 0.401
Lu 0.583 0.647 0.596
Lu 0.725 0.709 0.820
Lu 0.722 0.525 0.998
Lu 0.981 0.273 0.769
Lu 0.242 0.855 0.707
Lu 0.080 0.345 0.895
Lu 0.828 0.207 0.524
Lu 0.911 0.252 0.649
Ge 0.566 0.503 0.707
Ge 0.215 0.174 0.332
Ge 0.258 0.000 0.594
Au 0.414 0.076 0.831
Au 0.022 0.129 0.996
Au 0.617 0.147 0.164
Lu has 11 to 16 neighbours at 2.82–4.14 Å (uncounted ones from 3.59); Ge has 8 neighbours at 2.82–3.20 Å; Au has 7 or 8 neighbours at 2.84–3.13 Å.

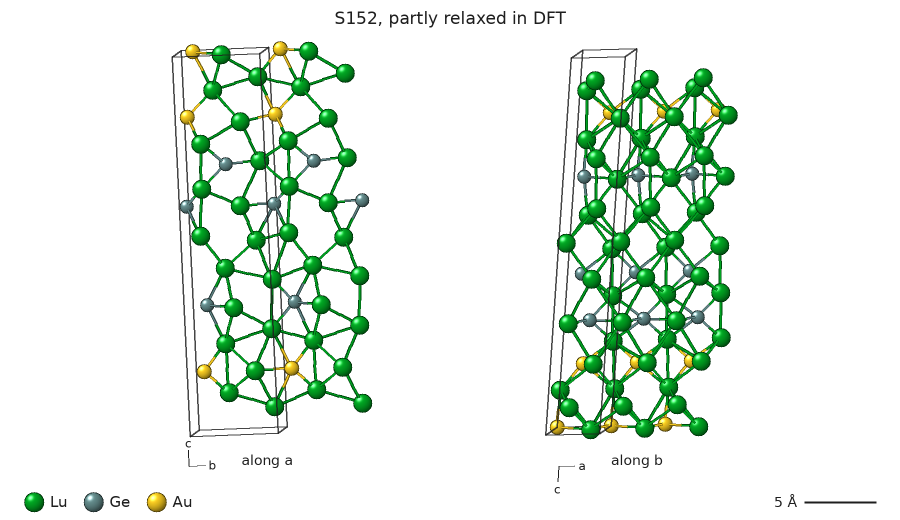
S152, partly relaxed in DFT, seen along a (left) and along b (right), with its conventional cell outlined.

Volume 25.60 Å³/atom. Energy +13.3 meV/atom above DFT's lowest, where the learned potential had +11.8 above its own lowest of these.
On the final k-mesh, 9×6×2, the largest force is 0.201 eV/Å.
It is a metal, with 0.904 states per eV and atom at the Fermi level, whose weight in the atoms' spheres is 72% Lu d, 11% Lu p, 6% Au p and 4% Au d.
The relaxation and the bands in r²SCAN+rVV10 took 20434 s on 60 CPU cores (Intel(R) Xeon(R) Processor), not counting earlier runs of it.
The bands nearest the Fermi level, in eV from it:
Γ: -1.02 -0.94 -0.86 -0.56 -0.56 -0.42 -0.38 -0.12 0.03 0.06 0.14 0.24 0.32 0.55 0.68 0.96
X: -1.02 -0.95 -0.86 -0.56 -0.53 -0.45 -0.38 -0.11 0.03 0.06 0.13 0.24 0.33 0.54 0.70 0.93
Y: -0.78 -0.60 -0.42 -0.41 -0.36 -0.24 -0.17 -0.13 -0.09 0.20 0.25 0.65 0.75 0.87 0.93 1.03
Z: -1.14 -1.03 -0.91 -0.74 -0.68 -0.67 -0.64 -0.56 -0.44 -0.38 -0.34 -0.25 -0.20 -0.15 -0.09 0.00
R: -1.14 -1.03 -0.91 -0.74 -0.68 -0.67 -0.64 -0.56 -0.43 -0.38 -0.34 -0.25 -0.20 -0.15 -0.09 0.00
T: -1.14 -1.04 -0.86 -0.77 -0.73 -0.65 -0.60 -0.57 -0.43 -0.38 -0.33 -0.25 -0.20 -0.17 -0.09 0.01
U: -1.14 -1.04 -0.86 -0.77 -0.73 -0.65 -0.60 -0.57 -0.43 -0.38 -0.33 -0.25 -0.20 -0.17 -0.09 0.01
V: -0.76 -0.62 -0.42 -0.39 -0.37 -0.22 -0.16 -0.13 -0.11 0.10 0.40 0.54 0.74 0.91 0.95 1.02
0.5 of the way from Γ to X: -1.02 -0.94 -0.86 -0.56 -0.55 -0.43 -0.38 -0.12 0.03 0.06 0.14 0.24 0.32 0.54 0.69 0.94
0.5 of the way from Y to Γ: -0.76 -0.67 -0.52 -0.49 -0.36 -0.28 -0.24 -0.22 -0.12 0.18 0.25 0.34 0.55 0.68 0.77 1.02
0.5 of the way from Γ to Z: -1.00 -0.93 -0.84 -0.58 -0.54 -0.47 -0.41 -0.35 -0.22 -0.12 -0.10 -0.03 0.08 0.15 0.20 0.31
0.5 of the way from R to Γ: -1.00 -0.94 -0.84 -0.58 -0.54 -0.47 -0.41 -0.35 -0.22 -0.12 -0.10 -0.03 0.08 0.15 0.21 0.31
0.5 of the way from Γ to T: -0.98 -0.93 -0.84 -0.61 -0.52 -0.47 -0.42 -0.35 -0.20 -0.13 -0.08 -0.04 0.08 0.16 0.20 0.30
0.5 of the way from U to Γ: -0.98 -0.93 -0.84 -0.61 -0.52 -0.47 -0.42 -0.35 -0.20 -0.13 -0.08 -0.04 0.08 0.16 0.20 0.30
0.5 of the way from Γ to V: -0.75 -0.71 -0.49 -0.48 -0.38 -0.28 -0.24 -0.21 -0.12 0.17 0.26 0.33 0.57 0.65 0.80 1.01
The density of states per eV and atom, smeared by 0.1 eV, against the energy in eV from the Fermi level. An orbital's share counts only what lies in the atoms' spheres. Energies with no states are left out. Columns: total, Ge p, Lu s, Lu p, Lu d, Lu f, Au d.
-7.4: 0.02 0.00 0.00 0.00 0.00 0.00 0.00
-7.2: 0.04 0.00 0.01 0.00 0.00 0.00 0.00
-7.0: 0.04 0.00 0.01 0.00 0.00 0.00 0.00
-6.8: 0.09 0.00 0.01 0.00 0.00 0.00 0.00
-6.6: 0.10 0.00 0.01 0.00 0.00 0.00 0.01
-6.4: 0.11 0.00 0.01 0.00 0.00 0.00 0.01
-6.2: 0.17 0.00 0.01 0.00 0.00 0.01 0.03
-6.0: 0.35 0.00 0.01 0.00 0.01 0.04 0.16
-5.8: 1.91 0.00 0.04 0.01 0.04 0.41 1.10
-5.6: 3.70 0.00 0.02 0.02 0.06 1.63 1.59
-5.4: 11.00 0.00 0.01 0.01 0.03 10.06 0.63
-5.2: 26.36 0.01 0.02 0.01 0.03 25.40 0.58
-5.0: 14.56 0.01 0.02 0.01 0.03 13.49 0.74
-4.8: 1.49 0.00 0.02 0.00 0.01 1.24 0.11
-4.6: 0.17 0.01 0.02 0.00 0.01 0.02 0.03
-4.4: 0.30 0.01 0.03 0.01 0.01 0.02 0.06
-4.2: 0.27 0.02 0.03 0.01 0.02 0.01 0.03
-4.0: 0.29 0.03 0.04 0.01 0.02 0.01 0.01
-3.8: 0.33 0.04 0.05 0.01 0.02 0.01 0.01
-3.6: 0.38 0.04 0.05 0.01 0.03 0.01 0.01
-3.4: 0.29 0.03 0.04 0.01 0.03 0.00 0.01
-3.2: 0.37 0.03 0.05 0.01 0.04 0.00 0.01
-3.0: 0.48 0.04 0.06 0.02 0.06 0.01 0.01
-2.8: 0.42 0.04 0.05 0.02 0.05 0.00 0.01
-2.6: 0.49 0.05 0.05 0.02 0.07 0.01 0.01
-2.4: 0.44 0.05 0.04 0.02 0.07 0.00 0.01
-2.2: 0.44 0.05 0.03 0.02 0.07 0.00 0.01
-2.0: 0.41 0.05 0.03 0.02 0.07 0.00 0.01
-1.8: 0.39 0.04 0.03 0.02 0.07 0.00 0.01
-1.6: 0.50 0.04 0.03 0.02 0.10 0.00 0.01
-1.4: 0.53 0.04 0.03 0.02 0.12 0.00 0.01
-1.2: 0.64 0.05 0.03 0.03 0.16 0.01 0.01
-1.0: 0.83 0.06 0.03 0.04 0.22 0.01 0.01
-0.8: 0.72 0.03 0.03 0.04 0.20 0.01 0.01
-0.6: 0.94 0.03 0.02 0.05 0.28 0.01 0.01
-0.4: 1.00 0.03 0.02 0.05 0.31 0.01 0.02
-0.2: 0.93 0.02 0.01 0.05 0.31 0.01 0.02
0.0: 0.89 0.01 0.01 0.05 0.32 0.01 0.02
0.2: 0.92 0.01 0.01 0.04 0.35 0.01 0.02
0.4: 0.84 0.01 0.01 0.04 0.34 0.01 0.02
0.6: 0.94 0.01 0.01 0.03 0.41 0.01 0.02
0.8: 1.07 0.01 0.01 0.04 0.49 0.01 0.02
1.0: 0.97 0.01 0.01 0.03 0.46 0.01 0.02
1.2: 0.98 0.01 0.01 0.03 0.49 0.01 0.02
1.4: 0.89 0.01 0.01 0.02 0.45 0.01 0.02
1.6: 0.81 0.01 0.01 0.02 0.43 0.01 0.02
1.8: 0.71 0.01 0.01 0.01 0.39 0.01 0.02
2.0: 0.76 0.01 0.01 0.02 0.42 0.01 0.02
2.2: 0.81 0.01 0.01 0.02 0.45 0.01 0.02

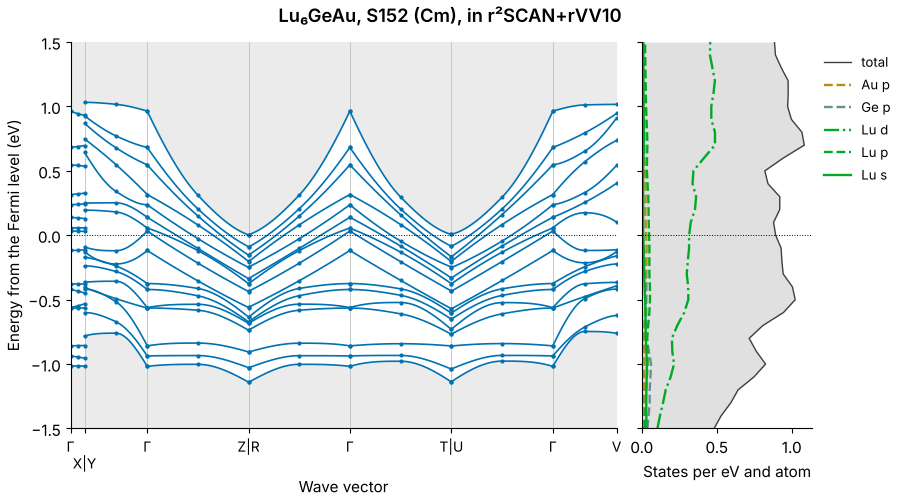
Bands and density of states of S152, in its cell of 24 atoms. It is a metal. Dots are calculated levels and lines join them in order of energy; only 16 bands round the Fermi level were kept, and any others lie in the grey areas.
